# Thermoelectric transport: Mg3TeI10, polymorph S1

The bands are VASP's, in r²SCAN, with a Hubbard U where the polymorph has one.

The nominal charges in Mg3TeI10 are Mg +2, Te +4 and I -1.

## Thermoelectric transport in Mg3TeI10 (S1)

The values are those of state S1, which stands for the polymorph. The bands, and any rates of scattering, are those of the calculation of the carriers.

### From the bands alone

The Seebeck coefficient S is the mean entropy that a carrier takes with it, over its charge. It depends on how the time between collisions changes with energy, and not on its size, so with few carriers, all of one kind, the bands nearly settle it. Rigid bands are filled to each doping. Two simple models show how much it hangs on the scattering: one time for all carriers, and a rate in proportion to the density of states, as sound waves give. σ/τ is the conductivity for each second of that one time. A mean S is tr(σS)/tr σ, in which each direction counts by its conductivity, so off-diagonal terms can put it outside the three entries shown. The second model's rate can turn the sign of S, which is that model's doing and no prediction. Where heat excites about as many carriers as the doping gives, electrons and holes cancel in S, which then hangs on the gap and on the ratio of their times.

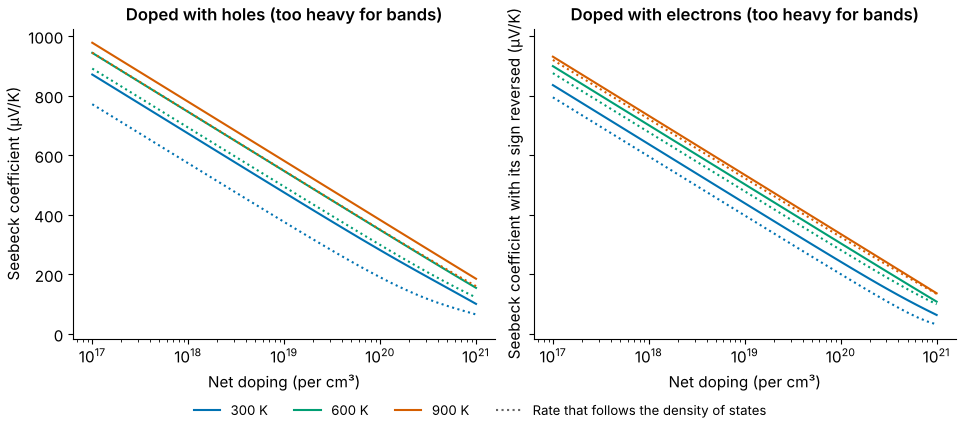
The Seebeck coefficient of Mg3TeI10 (S1) from its bands alone, for grains side by side. Solid lines give every carrier the same time between collisions, and dotted ones a rate of scattering in proportion to the density of states. Where the carriers are too heavy for bands, the values are only formal.

With holes, which are too heavy for band transport, so that these are formal values, BoltzTraP2's sums give the following, with S in μV/K:

| T (K) | Net doping per cm³ | Fermi level into the band (eV) | S xx | S yy | S zz | Mean S | Mean S in the second model | σ/τ (S/(m s)) |
| --- | --- | --- | --- | --- | --- | --- | --- | --- |
| 300 | 10¹⁷ | −0.198 | +907 | +854 | +865 | +871 | +772 | 6.60×10¹⁴ |
| 300 | 3×10¹⁷ | −0.169 | +813 | +760 | +771 | +777 | +677 | 1.98×10¹⁵ |
| 300 | 10¹⁸ | −0.138 | +709 | +656 | +667 | +673 | +573 | 6.60×10¹⁵ |
| 300 | 3×10¹⁸ | −0.110 | +615 | +561 | +573 | +579 | +479 | 1.98×10¹⁶ |
| 300 | 10¹⁹ | −0.078 | +511 | +458 | +470 | +475 | +376 | 6.56×10¹⁶ |
| 300 | 3×10¹⁹ | −0.049 | +417 | +365 | +378 | +382 | +285 | 1.95×10¹⁷ |
| 300 | 10²⁰ | −0.017 | +315 | +264 | +282 | +282 | +191 | 6.27×10¹⁷ |
| 300 | 3×10²⁰ | +0.016 | +221 | +178 | +206 | +195 | +120 | 1.73×10¹⁸ |
| 300 | 10²¹ | +0.063 | +111 | +89 | +143 | +101 | +66 | 4.72×10¹⁸ |
| 600 | 10¹⁷ | −0.463 | +963 | +923 | +996 | +944 | +891 | 4.16×10¹⁴ |
| 600 | 3×10¹⁷ | −0.406 | +869 | +828 | +901 | +849 | +797 | 1.25×10¹⁵ |
| 600 | 10¹⁸ | −0.344 | +765 | +724 | +798 | +746 | +693 | 4.16×10¹⁵ |
| 600 | 3×10¹⁸ | −0.287 | +670 | +630 | +703 | +651 | +598 | 1.25×10¹⁶ |
| 600 | 10¹⁹ | −0.225 | +567 | +526 | +600 | +547 | +495 | 4.15×10¹⁶ |
| 600 | 3×10¹⁹ | −0.168 | +472 | +431 | +505 | +453 | +401 | 1.24×10¹⁷ |
| 600 | 10²⁰ | −0.104 | +368 | +328 | +403 | +349 | +299 | 4.07×10¹⁷ |
| 600 | 3×10²⁰ | −0.044 | +274 | +234 | +312 | +256 | +211 | 1.18×10¹⁸ |
| 600 | 10²¹ | +0.031 | +171 | +131 | +218 | +155 | +123 | 3.46×10¹⁸ |
| 900 | 10¹⁷ | −0.745 | +994 | +953 | +1030 | +978 | +945 | 3.10×10¹⁴ |
| 900 | 3×10¹⁷ | −0.660 | +900 | +859 | +936 | +883 | +850 | 9.29×10¹⁴ |
| 900 | 10¹⁸ | −0.566 | +796 | +755 | +832 | +780 | +746 | 3.10×10¹⁵ |
| 900 | 3×10¹⁸ | −0.481 | +701 | +660 | +738 | +685 | +652 | 9.28×10¹⁵ |
| 900 | 10¹⁹ | −0.388 | +598 | +556 | +634 | +581 | +548 | 3.09×10¹⁶ |
| 900 | 3×10¹⁹ | −0.302 | +503 | +462 | +539 | +487 | +454 | 9.25×10¹⁶ |
| 900 | 10²⁰ | −0.208 | +399 | +358 | +436 | +383 | +351 | 3.05×10¹⁷ |
| 900 | 3×10²⁰ | −0.119 | +305 | +263 | +342 | +289 | +258 | 8.93×10¹⁷ |
| 900 | 10²¹ | −0.014 | +201 | +158 | +238 | +186 | +161 | 2.72×10¹⁸ |

With four different tenths of the k-points left out of the fit, the mean S at 300 K and 10¹⁹ holes per cm³ is +472.0, +473.8, +471.8 and +474.6.

With electrons, which are too heavy for band transport, so that these are formal values, BoltzTraP2's sums give the following, with S in μV/K:

| T (K) | Net doping per cm³ | Fermi level into the band (eV) | S xx | S yy | S zz | Mean S | Mean S in the second model | σ/τ (S/(m s)) |
| --- | --- | --- | --- | --- | --- | --- | --- | --- |
| 300 | 10¹⁷ | −0.203 | −831 | −842 | −862 | −836 | −795 | 8.94×10¹⁴ |
| 300 | 3×10¹⁷ | −0.175 | −737 | −748 | −767 | −741 | −700 | 2.68×10¹⁵ |
| 300 | 10¹⁸ | −0.144 | −633 | −644 | −664 | −637 | −596 | 8.93×10¹⁵ |
| 300 | 3×10¹⁸ | −0.115 | −538 | −549 | −569 | −543 | −502 | 2.68×10¹⁶ |
| 300 | 10¹⁹ | −0.084 | −435 | −446 | −466 | −439 | −398 | 8.88×10¹⁶ |
| 300 | 3×10¹⁹ | −0.055 | −340 | −352 | −373 | −345 | −304 | 2.63×10¹⁷ |
| 300 | 10²⁰ | −0.021 | −238 | −250 | −273 | −243 | −201 | 8.40×10¹⁷ |
| 300 | 3×10²⁰ | +0.014 | −148 | −160 | −186 | −153 | −110 | 2.22×10¹⁸ |
| 300 | 10²¹ | +0.064 | −63 | −65 | −86 | −64 | −32 | 5.04×10¹⁸ |
| 600 | 10¹⁷ | −0.461 | −900 | −897 | −915 | −899 | −876 | 4.99×10¹⁴ |
| 600 | 3×10¹⁷ | −0.404 | −806 | −803 | −820 | −805 | −781 | 1.50×10¹⁵ |
| 600 | 10¹⁸ | −0.342 | −702 | −699 | −717 | −701 | −678 | 4.98×10¹⁵ |
| 600 | 3×10¹⁸ | −0.285 | −608 | −604 | −622 | −606 | −583 | 1.49×10¹⁶ |
| 600 | 10¹⁹ | −0.223 | −504 | −500 | −518 | −503 | −479 | 4.97×10¹⁶ |
| 600 | 3×10¹⁹ | −0.165 | −409 | −406 | −423 | −408 | −385 | 1.48×10¹⁷ |
| 600 | 10²⁰ | −0.102 | −306 | −302 | −319 | −305 | −282 | 4.81×10¹⁷ |
| 600 | 3×10²⁰ | −0.040 | −213 | −206 | −224 | −211 | −191 | 1.34×10¹⁸ |
| 600 | 10²¹ | +0.039 | −114 | −99 | −115 | −109 | −100 | 3.53×10¹⁸ |
| 900 | 10¹⁷ | −0.733 | −936 | −923 | −938 | −931 | −920 | 3.46×10¹⁴ |
| 900 | 3×10¹⁷ | −0.648 | −841 | −829 | −844 | −837 | −826 | 1.04×10¹⁵ |
| 900 | 10¹⁸ | −0.555 | −737 | −725 | −740 | −733 | −722 | 3.46×10¹⁵ |
| 900 | 3×10¹⁸ | −0.470 | −643 | −630 | −645 | −638 | −627 | 1.04×10¹⁶ |
| 900 | 10¹⁹ | −0.376 | −539 | −526 | −542 | −534 | −524 | 3.46×10¹⁶ |
| 900 | 3×10¹⁹ | −0.290 | −444 | −432 | −447 | −440 | −429 | 1.03×10¹⁷ |
| 900 | 10²⁰ | −0.195 | −341 | −327 | −343 | −336 | −326 | 3.38×10¹⁷ |
| 900 | 3×10²⁰ | −0.106 | −246 | −232 | −247 | −241 | −233 | 9.63×10¹⁷ |
| 900 | 10²¹ | +0.005 | −144 | −124 | −139 | −137 | −135 | 2.71×10¹⁸ |

With four different tenths of the k-points left out of the fit, the mean S at 300 K and 10¹⁹ electrons per cm³ is −439.5, −442.3, −435.1 and −438.8.

### Limits

The error bar on a Seebeck coefficient from the bands alone is its largest change when a tenth of the k-points is left out of the fit. That covers the sampling alone, and not the functional or the model. Spin–orbit coupling is left out of S1, though heavy elements make up much of a band edge in the run that relaxed the cell, so that side's mass is uncertain. No power factor is given for holes. The holes' conductivity mass is over 3 electron masses, so they would go only about an atomic spacing between collisions, and band transport doesn't describe them. No power factor is given for electrons. The electrons' conductivity mass is over 3 electron masses, so they would go only about an atomic spacing between collisions, and band transport doesn't describe them. The holes are so heavy that they may hop, and the Seebeck coefficient of a band then doesn't apply. The electrons are so heavy that they may hop, and the Seebeck coefficient of a band then doesn't apply. The bands are taken as rigid, and as they are at 0 K. Whether the crystal can be doped so far, or survives these temperatures, isn't decided here.
